# The statistical mechanics of La2Cr5O18

The nominal charges in La2Cr5O18 are La +3, Cr +6 and O -2. This works out the orderings within each of its polymorphs, which polymorph is lowest at each temperature, and whether it would split into other compounds. These energies come from a learned interatomic potential, not from DFT, and are for static structures at zero pressure. Heights are in meV per atom above the lowest state that the search found. A structure is given by its space group, its conventional cell in Å and degrees, and one atom of each site, with its Wyckoff position and fractional coordinates. Wave vectors and meshes refer to the primitive cell that was calculated, which isn't always the one printed. An atom's neighbours are those within 1.2 times the distance of its nearest, with each distance scaled by the two atoms' covalent radii, and any within the sum of those radii.

## Exchanges

The energy in eV to exchange two atoms and relax, from the cheapest to the dearest exchange tried:
In S1, in a cell of 50 atoms: Cr with La, 5.37 to 8.31.
In S2, in a cell of 50 atoms: Cr with La, 6.03 to 6.97.
In S3, in a cell of 50 atoms: Cr with La, 3.53 to 8.54.
In S4, in a cell of 50 atoms: Cr with La, 3.97 to 6.25.
In S5, in a cell of 50 atoms: Cr with La, 5.03 to 6.03.
In S6, in a cell of 50 atoms: Cr with La, 4.09 to 8.08.
In S7, in a cell of 50 atoms: Cr with La, 3.86 to 7.54.
In S8, in a cell of 50 atoms: Cr with La, 3.99 to 6.48.
In S9, in a cell of 50 atoms: Cr with La, 5.05 to 6.85.
In S10, in a cell of 50 atoms: Cr with La, 4.77 to 7.93.
In S11, in a cell of 50 atoms: Cr with La, 4.60 to 7.16.
In S12, in a cell of 50 atoms: Cr with La, 4.45 to 6.02.

## Competing phases

51 phases of these elements were relaxed in the same potential. They are known or predicted structures, some with an element swapped. The lowest mixture of them with the composition La2Cr5O18, by shares of the atoms, with formation energies in eV per atom:
0.2400 of CrO2 (P42/mnm), -1.9617
0.6800 of La2Cr3O12 (Fddd), -2.3369
0.0800 of O2 (C2/m), -0.0006
The mixture's formation energy is -2.0600 and that of the lowest state of La2Cr5O18 is -2.0731 eV per atom, so the crystal lies 13.1 meV/atom below the mixture at 0 K, without zero-point energy. At 0 K in this potential, La2Cr5O18 is stable against decomposition into CrO2, La2Cr3O12 and O2. A competing phase that the list lacks would raise that height.

Other phases, with the space group that each started in, its formation energy in eV per atom and its height in meV per atom above that mixture's plane:
O2 (P41212) 0.000, +1
Cr8O21 (P-1) -1.621, +2
Cr5O12 (Pbcn) -1.727, +4
CrO3 (Ama2) -1.461, +10
Cr2O5 (Pmmn) -1.669, +12
CrO3 (C2/c) -1.456, +15
Cr7O13 (P-1) -2.028, +32
Cr3O8 (Pnnm) -1.572, +33
Cr2O5 (Cmcm) -1.647, +35
Cr6O11 (P-1) -2.040, +37
Cr5O9 (P-1) -2.057, +44
Cr3O8 (C2/m) -1.558, +47
Cr4O7 (P-1) -2.086, +54
CrO3 (P-1) -1.417, +55
Cr3O5 (C2/c) -2.140, +66
Cr2O5 (P-1) -1.615, +67
Cr2O3 (R-3c) -2.282, +72
La2Cr2O9 (P-1) -2.531, +72
Cr6O11 (P63/mmc) -2.005, +72
Cr3O8 (C2/m) -1.517, +88
CrO2 (Pnma) -1.866, +96
LaCrO4 (P21/c) -2.719, +101
LaCrO4 (I41/amd) -2.707, +113
Cr2O3 (Pbcn) -2.238, +116
Cr2O3 (Ia-3) -2.227, +127
Cr2O3 (R-3) -2.212, +142
La2CrO6 (C2/c) -2.951, +156
LaCrO3 (Pnma) -3.137, +247
LaCrO3 (R-3c) -3.134, +250
LaCrO3 (Pm-3m) -3.088, +296
Cr3O4 (I41/amd) -2.083, +439
LaO2 (C2/m) -3.185, +494
La2O3 (P-3m1) -3.714, +700
La2O3 (C2/m) -3.714, +700
La2O3 (Ia-3) -3.707, +707
LaO (Fm-3m) -3.068, +2450
Cr (Im-3m) 0.000, +5884
Cr (Pm-3n) 0.131, +6015
Cr (Cmcm) 0.366, +6250
La4O (Pm-3m) -1.209, +7619
La (P63/mmc) 0.000, +11035
La (Fm-3m) 0.002, +11037
La (P63/mmc) 0.024, +11058

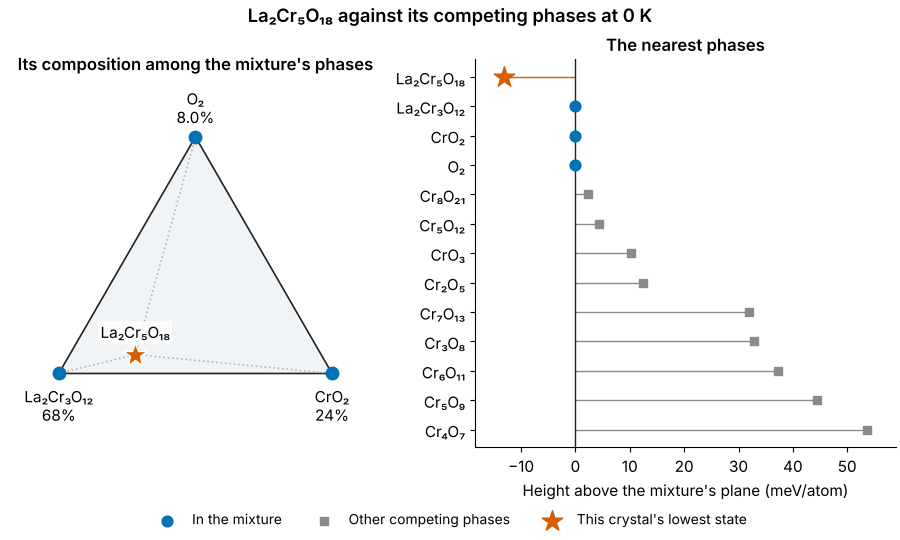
At 0 K the lowest state of La2Cr5O18 lies 13.1 meV/atom below the lowest mixture of the competing phases that were tried, which by shares of the atoms is 68% La2Cr3O12, 24% CrO2 and 8.0% O2. On the right, the lowest form of each nearby phase is set against a plane through the mixture's energies.

## The polymorphs against temperature

A polymorph is one ordered structure, or one framework with all its orderings, and states of nearly the same structure count as one. Its free energy is its static energy, with the free energy of its own orderings if it has any, plus harmonic vibrations, which for a framework are interpolated between those of up to three orderings. The symmetry copies of a framework's lowest ordering don't count as entropy in it. Polymorphs don't mix: at each temperature the crystal takes the one of lowest free energy. The harmonic estimate flatters floppy frameworks, above all when hot, and knows nothing of melting. Orderings are worked out for only a few frameworks at most, so any other polymorph has no entropy of mixing, and its free energy is an upper bound.

The polymorphs in order of free energy at 300 K, with the space group (at a tolerance of its own, so it can differ from the other tables') and the volume in Å³/atom of the lowest state, and the energy in meV per atom above the products: static, and then the free energy at 100, 300, 600 and 900 K:
S2, Cc, 15.33: -13.1; -9.9, -0.6, +16.8, +42.0 (its lowest state is S1)
S3, P1, 15.43: -11.6; -8.7, +0.2, +17.0, +41.5
S4, P1, 15.46: -10.7; -7.9, +1.0, +17.7, +42.1
S5, P1, 15.35: -9.5; -6.7, +2.1, +18.8, +43.1
S7, P-1, 15.72: -8.6; -6.1, +2.2, +17.9, +41.5
S6, P-1, 15.41: -8.7; -5.7, +3.6, +20.9, +45.8
S8, Cc, 15.64: -7.4; -4.6, +4.2, +20.6, +44.8
S10, P1, 15.18: -6.5; -3.7, +4.9, +21.2, +45.3
S13, P1, 15.27: -5.6; -3.0, +5.7, +22.0, +46.0
S12, P1, 15.31: -6.3; -3.3, +5.8, +22.9, +47.7
S17, P1, 15.28: -4.6; -2.1, +6.2, +21.9, +45.4
S14, P1, 15.44: -4.9; -2.2, +6.5, +22.9, +47.0
S11, P1, 15.06: -6.4; -3.0, +6.9, +25.0, +51.0
S27, P1, 15.34: -2.6; -0.4, +7.8, +23.3, +46.5
S42, P1, 15.74: -0.5; +1.6, +9.4, +24.2, +46.8
S496, P1, 14.03: +16.7; +20.3, +30.8, +50.0, +76.9 (vibrations borrowed from the most alike state)
S792, P1, 17.40: +26.1; +28.6, +36.9, +52.7, +76.2 (vibrations borrowed from the most alike state)

Would La2Cr5O18 split into other compounds? At each temperature in K, its lowest polymorph, that polymorph's free energy in meV per atom above the products', so that it splits where this is positive, and the reaction:
0 (static): S1, -13.1; La2Cr5O18 → 2 CrO2 + La2Cr3O12 + 2 O (as solid O2)
100: S2, -9.9; La2Cr5O18 → 2 CrO2 + La2Cr3O12 + O2 (gas)
200: S2, -5.1; La2Cr5O18 → 2 CrO2 + La2Cr3O12 + O2 (gas)
300: S2, -0.6; La2Cr5O18 → 2 CrO2 + La2Cr3O12 + O2 (gas)
450: S2, +6.1; La2Cr5O18 → 2 CrO2 + La2Cr3O12 + O2 (gas)
600: S2, +16.8; 2 La2Cr5O18 → 2 Cr2O3 + 2 La2Cr3O12 + 3 O2 (gas)
750: S3, +28.0; 2 La2Cr5O18 → 2 Cr2O3 + 2 La2Cr3O12 + 3 O2 (gas)
900: S7, +41.5; 4 La2Cr5O18 → 8 LaCrO4 + 6 Cr2O3 + 11 O2 (gas)

In this potential, at 100 and 200 K La2Cr5O18 would not split into CrO2, La2Cr3O12 and O2 gas; at 300 K it is within 5 meV/atom of CrO2, La2Cr3O12 and O2 gas, which is taken as too close to call; at 450 K it is unstable, and would split into CrO2, La2Cr3O12 and O2 gas; at 600 and 750 K it is unstable, and would split into Cr2O3, La2Cr3O12 and O2 gas; at 900 K it is unstable, and would split into Cr2O3, LaCrO4 and O2 gas. The products are the lowest mixture of the competing phases at each temperature, as ordered harmonic solids or ideal gases at 1 bar. There are no liquids, so a temperature at which a gas appears is rough. They form no solid solutions, which flatters a hot crystal. Nothing here says how fast it would split. Among the products at 0 K, La2Cr3O12 came from a known structure with an element swapped.

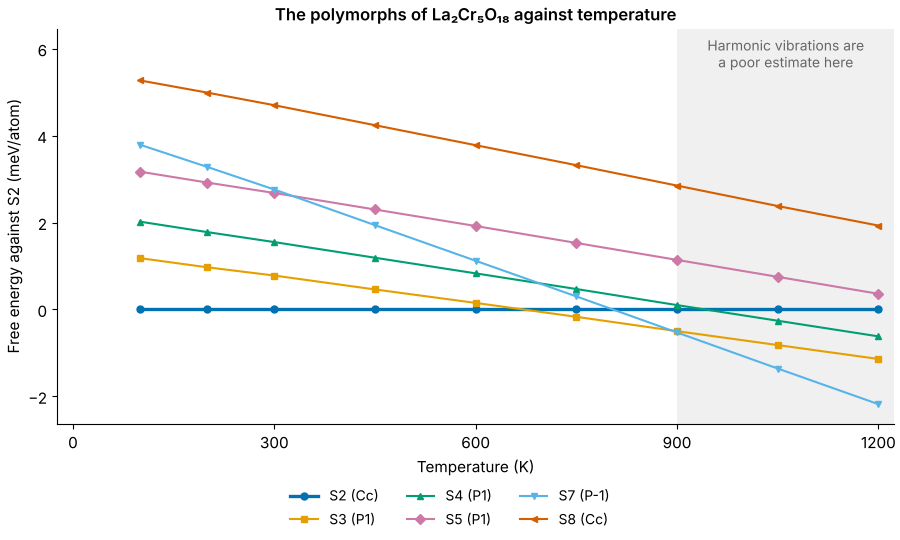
The free energies of the 6 polymorphs that come nearest to the lowest at some temperature up to 900 K, each with harmonic vibrations and any orderings of its own. The lowest is S2 from 100 to 600 K, S3 at 750 K and S7 at 900 K. The next is S3 at 300 K, 0.8 meV/atom higher, and S3 at 900 K, 0.0 meV/atom higher.

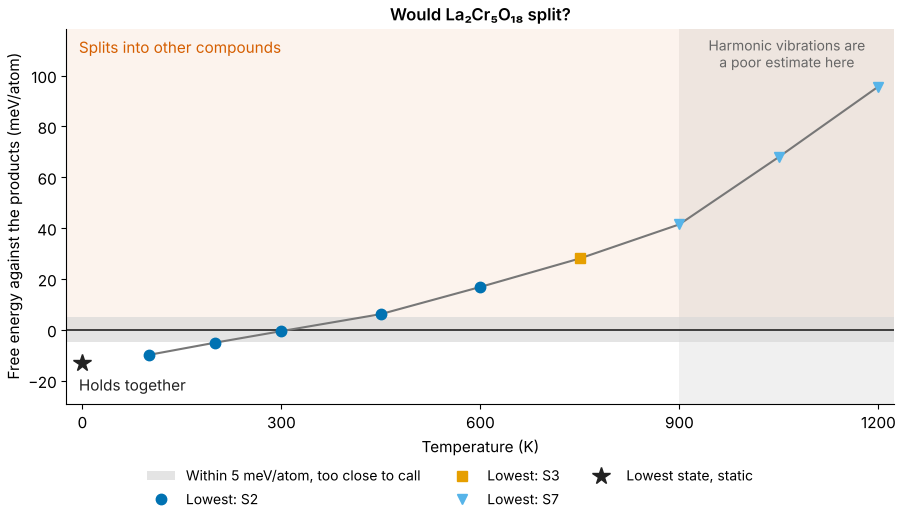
The free energy of the lowest polymorph against the lowest products at each temperature, in the learned potential with harmonic vibrations on both sides. It lies at -0.6 meV/atom at 300 K and +41.5 at 900 K. The products are CrO2, La2Cr3O12 and O2 gas at 300 K, and Cr2O3, LaCrO4 and O2 gas at 900 K. By 1200 K they are Cr2O3, LaCrO3 and O2 gas. They form no solid solutions, and nothing is allowed to melt.
